# Phonon polaritons: TaVCu18As3PO24, polymorph S51

The nominal charges in TaVCu18As3PO24 are Ta +5, V +5, Cu +1, As +5, P +5 and O -2.

The modes are from r²SCAN+rVV10, and the response to a field from r²SCAN, in our DFT code.

Light and a polar vibration of the same frequency mix into a phonon polariton. Its wave vector is k = 2πν√ε(ν), where ε(ν) is ε∞ plus each mode's S/(ν₀² − ν²). The strengths S follow from the Born charges and the modes, and are printed in the log of the infrared spectrum.

With ε∞ of 7.144, 7.029 and 7.654 along x, y and z, and without damping, these give the following. A dash marks a negative permittivity, at which no wave travels. Only the diagonal is used, which is approximate in a crystal of this low symmetry.

| cm⁻¹ | ε xx | ε yy | ε zz | k/2π along x, y, z's fields (cm⁻¹) |
| --- | --- | --- | --- | --- |
| 15.4 | 11.84 | 12.18 | 12.50 | 53 54 54 |
| 30.4 | 12.11 | 12.42 | 12.77 | 106 107 109 |
| 45.4 | 14.36 | 13.13 | 15.39 | 172 164 178 |
| 60.4 | 9.55 | 16.42 | 14.53 | 187 245 230 |
| 75.4 | 13.11 | 4.02 | 16.31 | 273 151 304 |
| 90.4 | 13.92 | 14.19 | 7.09 | 337 341 241 |
| 105.4 | -39.54 | -90.37 | -16.06 | – – – |
| 120.4 | 10.00 | 11.25 | 9.28 | 381 404 367 |
| 135.4 | 15.16 | 16.25 | 13.24 | 527 546 493 |
| 150.4 | 6.84 | 12.09 | 3.17 | 393 523 268 |
| 165.4 | 19.66 | 12.76 | 9.04 | 733 591 497 |
| 180.4 | -25.07 | -3.73 | 0.04 | – – 38 |
| 195.4 | 21.70 | 30.85 | 13.22 | 910 1085 710 |
| 210.4 | 8.51 | -15.12 | 10.16 | 614 – 671 |
| 225.4 | 7.39 | 10.40 | 10.66 | 613 727 736 |
| 240.4 | 21.07 | 9.14 | 8.65 | 1104 727 707 |
| 255.4 | 3.71 | 4.84 | 9.39 | 492 562 783 |
| 270.4 | 7.30 | 8.30 | 10.71 | 731 779 885 |
| 285.4 | 9.22 | 8.64 | 12.39 | 866 839 1004 |
| 300.4 | 12.13 | 7.23 | 9.17 | 1046 808 909 |
| 315.4 | 2.29 | 6.69 | 9.73 | 477 816 984 |
| 330.4 | 9.38 | 9.27 | 10.05 | 1012 1006 1047 |
| 345.4 | -0.04 | 2.91 | 9.49 | – 589 1064 |
| 360.4 | 5.85 | 6.12 | 7.96 | 872 892 1017 |
| 375.4 | 7.10 | 7.28 | 10.98 | 1000 1013 1244 |
| 390.4 | 8.12 | 8.24 | 11.95 | 1112 1121 1349 |
| 405.4 | 41.40 | 10.98 | 28.41 | 2609 1343 2161 |
| 420.4 | 4.25 | 4.34 | 9.68 | 867 876 1308 |
| 435.4 | 17.79 | 20.05 | 22.07 | 1836 1950 2046 |
| 450.4 | 3.32 | 3.13 | 14.91 | 821 797 1739 |
| 465.4 | 8.99 | 7.59 | 27.93 | 1395 1282 2460 |
| 480.4 | 7.59 | 6.44 | -1.40 | 1324 1219 – |
| 495.4 | 11.10 | 8.37 | 4.66 | 1650 1434 1069 |
| 510.4 | 10.13 | 11.08 | -5.83 | 1624 1699 – |
| 525.4 | 5.94 | 7.16 | 4.13 | 1280 1406 1068 |
| 540.4 | 6.66 | 4.08 | 4.98 | 1395 1092 1206 |
| 555.4 | 8.29 | 6.75 | 7.46 | 1599 1443 1517 |
| 570.4 | -21.98 | 0.97 | 9.66 | – 561 1773 |
| 585.4 | 6.13 | 6.89 | -5.56 | 1450 1537 – |
| 600.4 | 7.09 | 7.45 | 5.70 | 1599 1638 1433 |
| 615.4 | 7.62 | 7.81 | 7.27 | 1699 1720 1659 |
| 630.4 | 8.11 | 8.18 | 8.28 | 1795 1803 1814 |
| 645.4 | 8.67 | 8.63 | 9.33 | 1901 1896 1971 |
| 660.4 | 9.55 | 9.27 | 10.85 | 2041 2011 2175 |
| 675.4 | 11.76 | 10.42 | 14.65 | 2316 2181 2585 |
| 690.4 | 7.68 | 13.71 | 13.73 | 1913 2556 2558 |
| 705.4 | 8.07 | 7.69 | 3.18 | 2004 1956 1259 |
| 720.4 | 17.51 | 8.62 | 8.88 | 3015 2115 2146 |
| 735.4 | -4.63 | -5.56 | -202.42 | – – – |
| 750.4 | 6.71 | 6.41 | -1.78 | 1944 1900 – |
| 765.4 | -7.25 | -22.65 | 5.74 | – – 1834 |
| 780.4 | 0.52 | -1.15 | -0.03 | 563 – – |
| 795.4 | 3.51 | 3.82 | 3.55 | 1490 1555 1499 |
| 810.4 | 3.35 | 3.14 | 3.75 | 1484 1436 1569 |
| 825.4 | 4.51 | 4.26 | 4.63 | 1754 1703 1777 |
| 840.4 | 5.09 | 4.84 | 5.16 | 1895 1848 1909 |
| 855.4 | 5.46 | 5.22 | 5.54 | 1999 1954 2013 |
| 870.4 | 5.74 | 5.51 | 5.84 | 2085 2043 2104 |
| 885.4 | 5.97 | 5.74 | 6.11 | 2163 2122 2188 |
| 900.4 | 6.18 | 5.95 | 6.36 | 2239 2196 2271 |
| 915.4 | 6.19 | 6.15 | 6.35 | 2277 2270 2307 |
| 930.4 | 6.58 | 6.36 | 6.87 | 2387 2347 2438 |
| 945.4 | 6.92 | 6.64 | 7.32 | 2487 2435 2558 |
| 960.4 | 7.75 | 7.18 | 8.49 | 2673 2574 2798 |
| 975.4 | 3.96 | 5.85 | 3.40 | 1942 2360 1798 |
| 990.4 | 11.13 | 14.89 | 21.79 | 3305 3821 4624 |
| 1005.4 | 8.67 | 8.93 | 5.24 | 2960 3004 2302 |
| 1020.4 | 4.05 | 3.57 | 5.23 | 2053 1928 2334 |
| 1035.4 | 5.38 | 5.11 | 5.81 | 2401 2341 2497 |
| 1050.4 | 5.76 | 5.55 | 6.08 | 2520 2474 2589 |
| 1065.4 | 5.96 | 5.77 | 6.25 | 2600 2559 2663 |
| 1080.4 | 6.09 | 5.92 | 6.37 | 2666 2628 2726 |
| 1095.4 | 6.18 | 6.02 | 6.46 | 2724 2688 2785 |
| 1110.4 | 6.26 | 6.10 | 6.54 | 2778 2743 2841 |
| 1125.4 | 6.32 | 6.17 | 6.61 | 2829 2795 2894 |
| 1140.4 | 6.37 | 6.22 | 6.67 | 2879 2845 2945 |
| 1155.4 | 6.42 | 6.27 | 6.72 | 2927 2893 2995 |
| 1170.4 | 6.46 | 6.31 | 6.77 | 2974 2940 3044 |
| 1185.4 | 6.49 | 6.35 | 6.81 | 3020 2986 3093 |
| 1200.4 | 6.52 | 6.38 | 6.84 | 3066 3032 3140 |
| 1215.4 | 6.55 | 6.41 | 6.88 | 3111 3077 3187 |
| 1230.4 | 6.58 | 6.44 | 6.91 | 3155 3121 3234 |
| 1245.4 | 6.60 | 6.46 | 6.94 | 3199 3166 3280 |
| 1260.4 | 6.62 | 6.48 | 6.97 | 3243 3209 3326 |

Where some of the whole tensor's principal values are negative and others positive the crystal is hyperbolic, and guides light on cones. These are the ranges over which the number of negative values stays the same, leaving out those narrower than 3 cm⁻¹:

| From (cm⁻¹) | To (cm⁻¹) | Signs |
| --- | --- | --- |
| 146 | 151 | one principal value negative |
| 153 | 156 | one principal value negative |
| 338 | 341 | one principal value negative |
| 342 | 347 | one principal value negative |
| 441 | 446 | one principal value negative |
| 475 | 481 | one principal value negative |
| 570 | 573 | one principal value negative |
| 582 | 588 | one principal value negative |
| 687 | 692 | one principal value negative |
| 694 | 700 | one principal value negative |
| 725 | 728 | one principal value negative |
| 730 | 734 | one principal value negative |
| 745 | 755 | one principal value negative |
| 769 | 773 | one principal value negative |
| 787 | 792 | one principal value negative |
| 798 | 807 | one principal value negative |
| 972 | 977 | one principal value negative |
| 992 | 997 | one principal value negative |
| 1011 | 1018 | one principal value negative |

A flat face binds a surface polariton near where ε rises through −1, and a small sphere resonates where it rises through −2. Taking each axis as if it were isotropic, and leaving out crossings that lie within 1 cm⁻¹ of a mode with strength along that axis:

| Axis | ε = −1 (cm⁻¹) | ε = −2 (cm⁻¹) |
| --- | --- | --- |
| x | 181, 220, 249, 311, 339, 345, 442, 500, 517, 572, 688, 697, 728, 733, 777, 780, 791, 800, 973, 1014 | 181, 220, 249, 311, 339, 345, 442, 517, 572, 688, 696, 728, 732, 777, 780, 790, 800, 973, 1013 |
| y | 171, 176, 230, 312, 340, 426, 443, 538, 703, 710, 731, 769, 777, 780, 790, 800, 993, 1014 | 230, 247, 311, 340, 426, 442, 538, 703, 710, 768, 780, 789, 800, 993, 1014 |
| z | 109, 426, 481, 487, 493, 505, 513, 517, 587, 688, 702, 737, 751, 768, 780, 789, 973, 994 | 109, 426, 480, 487, 493, 505, 512, 587, 688, 701, 737, 750, 768, 780, 789, 973, 994 |

With a break of under 0.5 cm⁻¹ taken as none, the widest band in which ε is under −1 is 787.1–790.6 cm⁻¹ along x, 764.2–768.9 cm⁻¹ along y and 744.1–750.9 cm⁻¹ along z. Such a band can end within 1 cm⁻¹ of a mode, and so at a crossing that the table leaves out.

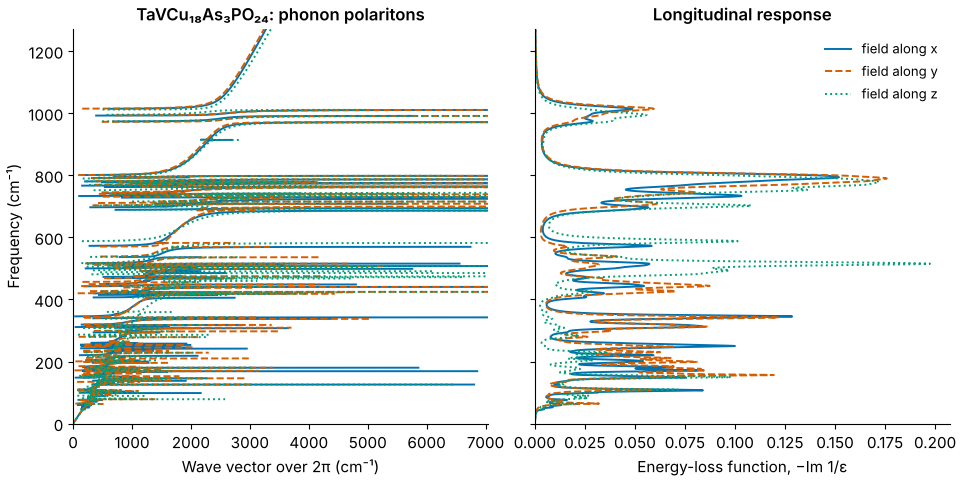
Left: the dispersion of light in polymorph S51 of TaVCu18As3PO24, without damping, for a field along each Cartesian axis. No wave travels where a curve is missing. Right: the energy-loss function with the assumed widths, which peaks at the longitudinal frequencies.

The widest ranges over which it is hyperbolic without a break, on a grid with steps of 0.21 cm⁻¹, are 741–755, 762–773 and 774–783 cm⁻¹.
